# Thermoelectric transport: Ca2GaBr3O10, polymorph S14

The bands are VASP's, in r²SCAN, with a Hubbard U where the polymorph has one.

The nominal charges in Ca2GaBr3O10 are Ca +2, Ga +1, Br +5 and O -2.

## Thermoelectric transport in Ca2GaBr3O10 (S14)

The values are those of state S14, which stands for the polymorph. The bands, and any rates of scattering, are those of the calculation of the carriers.

### From the bands alone

The Seebeck coefficient S is the mean entropy that a carrier takes with it, over its charge. It depends on how the time between collisions changes with energy, and not on its size, so with few carriers, all of one kind, the bands nearly settle it. Rigid bands are filled to each doping. Two simple models show how much it hangs on the scattering: one time for all carriers, and a rate in proportion to the density of states, as sound waves give. σ/τ is the conductivity for each second of that one time. A mean S is tr(σS)/tr σ, in which each direction counts by its conductivity, so off-diagonal terms can put it outside the three entries shown. The second model's rate can turn the sign of S, which is that model's doing and no prediction. Where heat excites about as many carriers as the doping gives, electrons and holes cancel in S, which then hangs on the gap and on the ratio of their times.

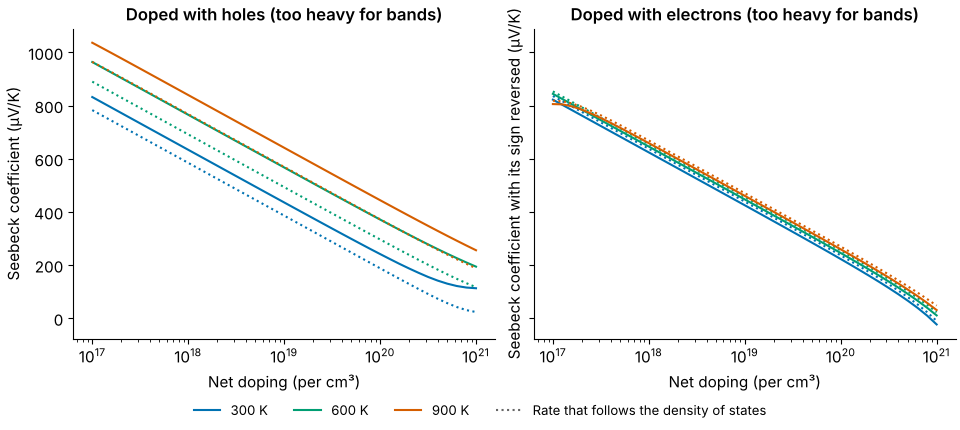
The Seebeck coefficient of Ca2GaBr3O10 (S14) from its bands alone, for grains side by side. Solid lines give every carrier the same time between collisions, and dotted ones a rate of scattering in proportion to the density of states. Where the carriers are too heavy for bands, the values are only formal.

With holes, which are too heavy for band transport, so that these are formal values, BoltzTraP2's sums give the following, with S in μV/K:

| T (K) | Net doping per cm³ | Fermi level into the band (eV) | S xx | S yy | S zz | Mean S | Mean S in the second model | σ/τ (S/(m s)) |
| --- | --- | --- | --- | --- | --- | --- | --- | --- |
| 300 | 10¹⁷ | −0.214 | +823 | +847 | +881 | +832 | +783 | 6.05×10¹³ |
| 300 | 3×10¹⁷ | −0.186 | +729 | +753 | +786 | +738 | +688 | 1.81×10¹⁴ |
| 300 | 10¹⁸ | −0.155 | +625 | +649 | +683 | +634 | +585 | 6.04×10¹⁴ |
| 300 | 3×10¹⁸ | −0.126 | +530 | +555 | +588 | +539 | +490 | 1.81×10¹⁵ |
| 300 | 10¹⁹ | −0.095 | +427 | +451 | +485 | +436 | +386 | 5.98×10¹⁵ |
| 300 | 3×10¹⁹ | −0.066 | +333 | +358 | +391 | +342 | +292 | 1.75×10¹⁶ |
| 300 | 10²⁰ | −0.034 | +231 | +260 | +290 | +242 | +188 | 5.38×10¹⁶ |
| 300 | 3×10²⁰ | −0.001 | +145 | +183 | +202 | +159 | +96 | 1.31×10¹⁷ |
| 300 | 10²¹ | +0.043 | +92 | +144 | +124 | +113 | +23 | 2.75×10¹⁷ |
| 600 | 10¹⁷ | −0.488 | +938 | +996 | +988 | +964 | +890 | 2.79×10¹³ |
| 600 | 3×10¹⁷ | −0.431 | +843 | +902 | +893 | +869 | +795 | 8.37×10¹³ |
| 600 | 10¹⁸ | −0.369 | +740 | +798 | +790 | +765 | +692 | 2.79×10¹⁴ |
| 600 | 3×10¹⁸ | −0.312 | +645 | +703 | +695 | +671 | +597 | 8.36×10¹⁴ |
| 600 | 10¹⁹ | −0.250 | +541 | +600 | +591 | +567 | +493 | 2.78×10¹⁵ |
| 600 | 3×10¹⁹ | −0.193 | +447 | +506 | +497 | +473 | +399 | 8.30×10¹⁵ |
| 600 | 10²⁰ | −0.130 | +345 | +404 | +394 | +371 | +297 | 2.71×10¹⁶ |
| 600 | 3×10²⁰ | −0.070 | +254 | +315 | +302 | +282 | +205 | 7.73×10¹⁶ |
| 600 | 10²¹ | 0.000 | +164 | +226 | +208 | +194 | +117 | 2.24×10¹⁷ |
| 900 | 10¹⁷ | −0.783 | +999 | +1070 | +1044 | +1036 | +964 | 2.06×10¹³ |
| 900 | 3×10¹⁷ | −0.698 | +905 | +978 | +949 | +943 | +871 | 6.14×10¹³ |
| 900 | 10¹⁸ | −0.604 | +802 | +874 | +845 | +840 | +768 | 2.05×10¹⁴ |
| 900 | 3×10¹⁸ | −0.519 | +707 | +780 | +751 | +745 | +673 | 6.14×10¹⁴ |
| 900 | 10¹⁹ | −0.426 | +603 | +676 | +647 | +642 | +569 | 2.05×10¹⁵ |
| 900 | 3×10¹⁹ | −0.340 | +509 | +581 | +553 | +547 | +475 | 6.12×10¹⁵ |
| 900 | 10²⁰ | −0.246 | +406 | +478 | +449 | +444 | +372 | 2.03×10¹⁶ |
| 900 | 3×10²⁰ | −0.159 | +313 | +386 | +356 | +352 | +281 | 5.95×10¹⁶ |
| 900 | 10²¹ | −0.058 | +216 | +288 | +256 | +256 | +188 | 1.87×10¹⁷ |

With four different tenths of the k-points left out of the fit, the mean S at 300 K and 10¹⁹ holes per cm³ is +435.4, +435.8, +435.4 and +435.1.

With electrons, which are too heavy for band transport, so that these are formal values, BoltzTraP2's sums give the following, with S in μV/K:

| T (K) | Net doping per cm³ | Fermi level into the band (eV) | S xx | S yy | S zz | Mean S | Mean S in the second model | σ/τ (S/(m s)) |
| --- | --- | --- | --- | --- | --- | --- | --- | --- |
| 300 | 10¹⁷ | −0.231 | −850 | −847 | −805 | −822 | −836 | 1.15×10¹³ |
| 300 | 3×10¹⁷ | −0.203 | −756 | −752 | −711 | −728 | −741 | 3.44×10¹³ |
| 300 | 10¹⁸ | −0.172 | −652 | −648 | −607 | −624 | −638 | 1.15×10¹⁴ |
| 300 | 3×10¹⁸ | −0.143 | −557 | −554 | −512 | −529 | −543 | 3.44×10¹⁴ |
| 300 | 10¹⁹ | −0.112 | −454 | −450 | −408 | −425 | −439 | 1.14×10¹⁵ |
| 300 | 3×10¹⁹ | −0.083 | −359 | −355 | −312 | −330 | −343 | 3.37×10¹⁵ |
| 300 | 10²⁰ | −0.051 | −256 | −250 | −205 | −223 | −237 | 1.06×10¹⁶ |
| 300 | 3×10²⁰ | −0.017 | −166 | −152 | −100 | −119 | −133 | 2.68×10¹⁶ |
| 300 | 10²¹ | +0.038 | −81 | −32 | +47 | +23 | +10 | 4.23×10¹⁶ |
| 600 | 10¹⁷ | −0.484 | −901 | −875 | −832 | −844 | −853 | 5.45×10¹² |
| 600 | 3×10¹⁷ | −0.427 | −806 | −781 | −738 | −750 | −759 | 1.64×10¹³ |
| 600 | 10¹⁸ | −0.365 | −702 | −677 | −634 | −646 | −655 | 5.45×10¹³ |
| 600 | 3×10¹⁸ | −0.308 | −608 | −582 | −539 | −551 | −560 | 1.63×10¹⁴ |
| 600 | 10¹⁹ | −0.246 | −504 | −478 | −435 | −447 | −456 | 5.42×10¹⁴ |
| 600 | 3×10¹⁹ | −0.188 | −409 | −383 | −340 | −352 | −361 | 1.60×10¹⁵ |
| 600 | 10²⁰ | −0.124 | −304 | −277 | −233 | −245 | −255 | 5.11×10¹⁵ |
| 600 | 3×10²⁰ | −0.061 | −206 | −177 | −131 | −143 | −153 | 1.34×10¹⁶ |
| 600 | 10²¹ | +0.028 | −82 | −45 | +4 | −11 | −23 | 2.54×10¹⁶ |
| 900 | 10¹⁷ | −0.744 | −414 | −782 | +527 | −806 | −818 | 3.47×10¹² |
| 900 | 3×10¹⁷ | −0.659 | −753 | −773 | −439 | −757 | −767 | 1.02×10¹³ |
| 900 | 10¹⁸ | −0.565 | −714 | −681 | −620 | −659 | −669 | 3.38×10¹³ |
| 900 | 3×10¹⁸ | −0.480 | −626 | −587 | −554 | −564 | −574 | 1.01×10¹⁴ |
| 900 | 10¹⁹ | −0.386 | −522 | −484 | −454 | −461 | −470 | 3.36×10¹⁴ |
| 900 | 3×10¹⁹ | −0.301 | −428 | −388 | −359 | −365 | −375 | 9.98×10¹⁴ |
| 900 | 10²⁰ | −0.205 | −323 | −282 | −253 | −259 | −270 | 3.20×10¹⁵ |
| 900 | 3×10²⁰ | −0.112 | −225 | −181 | −153 | −159 | −170 | 8.51×10¹⁵ |
| 900 | 10²¹ | +0.012 | −108 | −51 | −30 | −31 | −48 | 1.76×10¹⁶ |

With four different tenths of the k-points left out of the fit, the mean S at 300 K and 10¹⁹ electrons per cm³ is −425.0, −425.0, −424.9 and −424.8.

### Limits

The error bar on a Seebeck coefficient from the bands alone is its largest change when a tenth of the k-points is left out of the fit. That covers the sampling alone, and not the functional or the model. Spin–orbit coupling is left out of S14, though heavy elements make up much of a band edge in the run that relaxed the cell, so that side's mass is uncertain. No Hubbard term is added. The moments were started parallel, which needn't be the lowest order, and the cell ended with 32.0 μB. That state is kept at every temperature. That parts the two spins' edges by 78 meV for holes and over 1.2 eV for electrons. Once heat disorders the moments both spins would count alike, which can double a band's effective density of states and add up to (k/e) ln 2 to the size of its Seebeck coefficient. Any open shell's filling is the one in which the run settled, and wasn't compared with others. No power factor is given. Moments that heat has disordered would scatter the carriers and change their bands, which this calculation leaves out. The holes are so heavy that they may hop, and the Seebeck coefficient of a band then doesn't apply. The electrons are so heavy that they may hop, and the Seebeck coefficient of a band then doesn't apply. The bands are taken as rigid, and as they are at 0 K. Whether the crystal can be doped so far, or survives these temperatures, isn't decided here.
